# The electronic properties of each polymorph of MnAg2B12O21

The nominal charges in MnAg2B12O21 are Mn +2, Ag +2, B +3 and O -2. A search with a learned interatomic potential found its low states, of which a few were chosen to stand for the rest. The states were relaxed in DFT (VASP 6.6.1, r²SCAN+rVV10, PAW, a cutoff of 600 eV, no spin-orbit coupling and no U), keeping their symmetry. They were picked by the potential's energies, as the lowest states of the close polymorphs and of some unlike ones, with samples of the orderings, so some low states are left out. The relaxations used a coarser k-mesh than the final energies and bands. Spins started parallel, so other magnetic orders weren't tried here. A structure is given by its space group, its conventional cell in Å and degrees, and one atom of each site, with its Wyckoff position and fractional coordinates. Wave vectors and meshes refer to the primitive cell that was calculated, which isn't always the one printed. An atom's neighbours are those within 1.2 times the distance of its nearest, with each distance scaled by the two atoms' covalent radii, and any within the sum of those radii.

The states, with their space group (at a looser tolerance than in the listed structures), their energy in meV per atom above the lowest in DFT and in the learned potential, their volume in Å³/atom, and their r²SCAN+rVV10 gap in eV:
S1 (an ordered state), P-3: 0.0, 0.0, 10.02, 0.89, spin-polarised
S3 (an ordered state), P1: +0.9, +6.5, 10.34, 1.68, spin-polarised
S2 (an ordered state), P1: +5.7, +6.1, 9.85, 0.97, spin-polarised
S11 (an ordered state), P1: +8.1, +14.8, 10.49, 1.78, spin-polarised
S5 (an ordered state), P1: +8.1, +10.3, 11.02, 1.36, spin-polarised
S7 (an ordered state), P1: +10.0, +12.2, 9.86, 1.27, spin-polarised
F1-1 (one ordering of polymorph F1), P1: +14.6, +10.3, 10.28, 0.34, spin-polarised
F1-SQS (a special quasirandom structure of polymorph F1), P1: +19.6, +25.6, 10.29, 0.57, spin-polarised
S291 (an ordered state), P1: +26.5, +36.6, 10.60, 1.91, spin-polarised
S153 (an ordered state), P1: +27.4, +30.2, 9.24, 0.12, spin-polarised
S38 (an ordered state), Cm: +27.8, +20.8, 10.15, 1.49, spin-polarised
S48 (an ordered state), P1: +29.9, +22.2, 13.47, 1.58, spin-polarised
S86 (an ordered state), P1: +46.2, +26.4, 13.02, 1.43, spin-polarised

The polymorphs in DFT, with the static energy of the lowest state calculated for each, in meV per atom above the lowest of all and then against the competing mixture:
S1: 0.0, +60.4
S3: +0.9, +61.3
S2: +5.7, +66.1
S11: +8.1, +68.5
S5: +8.1, +68.6
S7: +10.0, +70.4
F1: +14.6, +75.1
S291: +26.5, +87.0
S153: +27.4, +87.9
S38: +27.8, +88.2
S48: +29.9, +90.4
S86: +46.2, +106.6
Of the potential's leading polymorphs, S8 has no DFT result.
In static DFT MnAg2B12O21 lies 60.4 meV/atom above MnO2, AgB3O5 and B2O3, which are DFT's lowest mixture of the solids that the potential put in a mixture at any temperature. With the potential's free energies shifted by DFT, the lowest polymorph with DFT and its free energy above the products in meV per atom are S1 at +58.2 at 100 K, S1 at +57.1 at 300 K, S1 at +56.3 at 450 K, S1 at +55.4 at 600 K and S1 at +53.6 at 900 K. On that basis, at 100, 300, 450, 600 and 900 K MnAg2B12O21 is unstable, and would split into AgB3O5, B2O3 and MnO2.

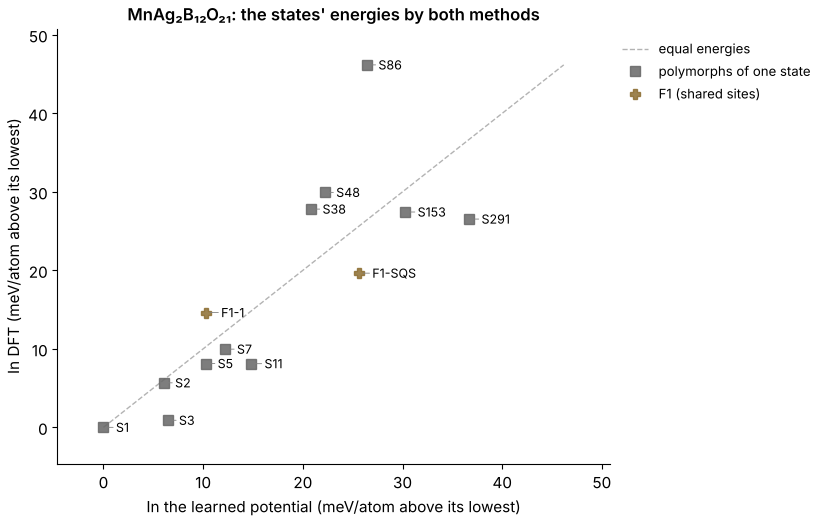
The static energies of the 13 states relaxed in r²SCAN+rVV10 against the learned potential's, by polymorph. Both put S1 lowest. After a common shift the two differ by 7.6 meV/atom, as a root mean square.

## Each polymorph's properties

The polymorphs' properties are for static structures, with no thermal expansion and no shift of the gap by vibrations.

Polymorph S1, which is taken as one ordered structure:
volume: 10.02 Å³/atom
r²SCAN+rVV10 gap: 0.893 eV
r²SCAN+rVV10 direct gap: 0.937 eV
net moment: 0.083 μB/atom
mean inverse hole mass: 0.27 per electron mass
mean inverse electron mass: 0.13 per electron mass

Polymorph S3, which is taken as one ordered structure:
volume: 10.34 Å³/atom
r²SCAN+rVV10 gap: 1.677 eV
r²SCAN+rVV10 direct gap: 1.677 eV
net moment: 0.083 μB/atom
mean inverse hole mass: 0.06 per electron mass
mean inverse electron mass: 0.09 per electron mass

Polymorph S2, which is taken as one ordered structure:
volume: 9.85 Å³/atom
r²SCAN+rVV10 gap: 0.974 eV
r²SCAN+rVV10 direct gap: 1.006 eV
net moment: 0.083 μB/atom
mean inverse hole mass: 0.11 per electron mass
mean inverse electron mass: 0.09 per electron mass

Polymorph S11, which is taken as one ordered structure:
volume: 10.49 Å³/atom
r²SCAN+rVV10 gap: 1.776 eV
r²SCAN+rVV10 direct gap: 1.799 eV
net moment: 0.083 μB/atom
mean inverse hole mass: 0.10 per electron mass
mean inverse electron mass: 0.05 per electron mass

Polymorph S5, which is taken as one ordered structure:
volume: 11.02 Å³/atom
r²SCAN+rVV10 gap: 1.363 eV
r²SCAN+rVV10 direct gap: 1.363 eV
net moment: 0.083 μB/atom
mean inverse hole mass: 0.09 per electron mass
mean inverse electron mass: 0.07 per electron mass

Polymorph S7, which is taken as one ordered structure:
volume: 9.86 Å³/atom
r²SCAN+rVV10 gap: 1.269 eV
r²SCAN+rVV10 direct gap: 1.298 eV
net moment: 0.083 μB/atom
mean inverse hole mass: 0.11 per electron mass
mean inverse electron mass: 0.09 per electron mass

Polymorph F1, from its one ordering with a weight in DFT, F1-1:
volume: 10.28 Å³/atom
r²SCAN+rVV10 gap: 0.342 eV
r²SCAN+rVV10 direct gap: 0.381 eV
net moment: 0.139 μB/atom
mean inverse hole mass: 0.18 per electron mass
mean inverse electron mass: 0.21 per electron mass

Polymorph S291, which is taken as one ordered structure:
volume: 10.60 Å³/atom
r²SCAN+rVV10 gap: 1.909 eV
r²SCAN+rVV10 direct gap: 1.911 eV
net moment: 0.083 μB/atom
mean inverse hole mass: 0.07 per electron mass
mean inverse electron mass: 0.08 per electron mass

Polymorph S153, which is taken as one ordered structure:
volume: 9.24 Å³/atom
r²SCAN+rVV10 gap: 0.117 eV
r²SCAN+rVV10 direct gap: 0.161 eV
net moment: 0.139 μB/atom
mean inverse hole mass: 0.14 per electron mass
mean inverse electron mass: 0.17 per electron mass

Polymorph S38, which is taken as one ordered structure:
volume: 10.15 Å³/atom
r²SCAN+rVV10 gap: 1.485 eV
r²SCAN+rVV10 direct gap: 1.488 eV
net moment: 0.083 μB/atom
mean inverse hole mass: 0.06 per electron mass
mean inverse electron mass: 0.07 per electron mass

Polymorph S48, which is taken as one ordered structure:
volume: 13.47 Å³/atom
r²SCAN+rVV10 gap: 1.581 eV
r²SCAN+rVV10 direct gap: 1.587 eV
net moment: 0.083 μB/atom
mean inverse hole mass: 0.02 per electron mass
mean inverse electron mass: 0.03 per electron mass

Polymorph S86, which is taken as one ordered structure:
volume: 13.02 Å³/atom
r²SCAN+rVV10 gap: 1.433 eV
r²SCAN+rVV10 direct gap: 1.440 eV
net moment: 0.083 μB/atom
mean inverse hole mass: 0.02 per electron mass
mean inverse electron mass: 0.05 per electron mass

The mean density of states of polymorph F1 at 300 K, per eV and atom, every 0.2 eV from -8 eV, with each ordering's valence top or Fermi level at 0:
0.29 0.40 0.34 0.37 0.30 0.28 0.37 0.33 0.31 0.33 0.35 0.44 0.48 0.45 0.38 0.34 0.35 0.31 0.29 0.29 0.34 0.46 0.47 0.51 0.58 0.67 0.70 0.68 0.70 0.88 0.88 0.79 0.65 0.47 0.33 0.39 0.68 0.48 0.52 0.25 0.20 0.02 0.10 0.03 0.00 0.00 0.00 0.00 0.00 0.02 0.11 0.01 0.00 0.00 0.00 0.00 0.09 0.15 0.24 0.06 0.00 0.09 0.05 0.01 0.05 0.10 0.10 0.01 0.00 0.01 0.14 0.16 0.14 0.15 0.22 0.15 0.20 0.27 0.31 0.21 0.23 0.27 0.34 0.25 0.19 0.16 0.15 0.17 0.15 0.16 0.18 0.17 0.16 0.24 0.26 0.26 0.28 0.30 0.30 0.27 0.30 0.38 0.38 0.40 0.38 0.35 0.34 0.34 0.34

The mean density of states of polymorph F1 at 900 K, per eV and atom, every 0.2 eV from -8 eV, with each ordering's valence top or Fermi level at 0:
0.29 0.40 0.34 0.37 0.30 0.28 0.37 0.33 0.31 0.33 0.35 0.44 0.48 0.45 0.38 0.34 0.35 0.31 0.29 0.29 0.34 0.46 0.47 0.51 0.58 0.67 0.70 0.68 0.70 0.88 0.88 0.79 0.65 0.47 0.33 0.39 0.68 0.48 0.52 0.25 0.20 0.02 0.10 0.03 0.00 0.00 0.00 0.00 0.00 0.02 0.11 0.01 0.00 0.00 0.00 0.00 0.09 0.15 0.24 0.06 0.00 0.09 0.05 0.01 0.05 0.10 0.10 0.01 0.00 0.01 0.14 0.16 0.14 0.15 0.22 0.15 0.20 0.27 0.31 0.21 0.23 0.27 0.34 0.25 0.19 0.16 0.15 0.17 0.15 0.16 0.18 0.17 0.16 0.24 0.26 0.26 0.28 0.30 0.30 0.27 0.30 0.38 0.38 0.40 0.38 0.35 0.34 0.34 0.34

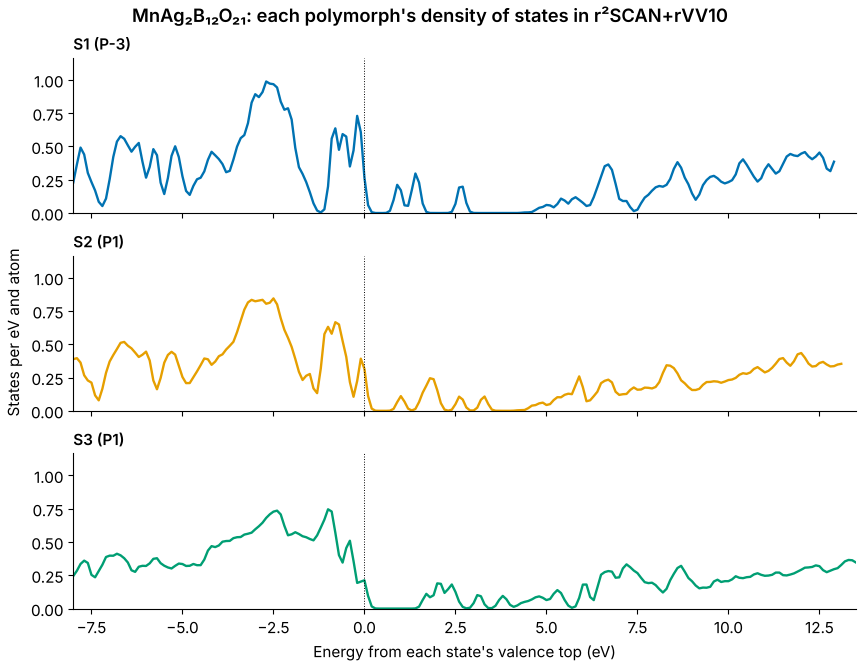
The density of states of S1, S2 and S3, the lowest 3 polymorphs in the potential at 300 K that have DFT. Each state's valence top is put at 0, and each is smeared by 0.1 eV.
